# Inelastic neutron scattering: Cs3MgZnNiF9, polymorph F1

The nominal charges in Cs3MgZnNiF9 are Cs +1, Mg +2, Zn +2, Ni +2 and F -1.

The phonons here are calculated in the learned interatomic potential that was used for the structure search.

A neutron that creates a phonon loses that phonon's energy, so the scattering at each momentum transfer Q maps the spectrum. For one mode of angular frequency ω and eigenvector e, the strength is |Σ b·exp(−Q·U·Q/2)·(Q·e)/√m|²·(n + 1)·ħ/(2ω). Σ runs over the primitive cell's N atoms, b is the natural element's coherent scattering length in pymatgen's table, U the atom's mean square displacement, m its mass and n the mode's occupation. The dynamical matrix is taken at Q with the atoms' positions in its phases, so e already holds the phase factor through which the atoms interfere. S(Q, E) is the sum of the strengths in an energy bin, averaged over the directions of Q, and divided by N and by the bin's width. Modes under 0.1 THz are left out.

Polymorph F1 is an ensemble of orderings. This covers ordering F1-8 (C2/m, 30 atoms), ordering S5 (P2_1/m, 30 atoms), ordering F1-200 (P1, 60 atoms) and ordering F1-66 (P1, 60 atoms), which stand for 67%, 17%, 12% and 4% of its weight at 300 K, each for itself and for any uncalculated orderings that are assigned to it.

## Ordering F1-8

The phonons are the learned potential's, from a supercell of 2580 atoms. In each of 40 shells of Q, 0.25 1/Å thick, 100 vectors were drawn at random. The table gives S(Q, E) in thousandths of fm² per meV and atom, averaged over ranges of Q in 1/Å. Empty rows are skipped. Below the optical modes the scattering comes from few of the vectors, and is the least sure. Warming fills the low modes, but its thermal factor also weakens every one-phonon line, so the warm spectrum can lie under the cold one at high energies.

| Energy (meV) | 20 K, Q 0 to 2 | 20 K, Q 2 to 4 | 20 K, Q 4 to 6 | 20 K, Q 6 to 8 | 20 K, Q 8 to 10 | 300 K, Q 2 to 10 |
| --- | --- | --- | --- | --- | --- | --- |
| 0.0 to 1.6 | 0.1 | 3.7 | 8.9 | 5.4 | 4.5 | 45.1 |
| 1.6 to 3.2 | 0.4 | 7.2 | 43.9 | 60.6 | 33.0 | 219.2 |
| 3.2 to 4.8 | 0.5 | 13.3 | 34.7 | 65.5 | 72.9 | 194.5 |
| 4.8 to 6.4 | 1.3 | 18.4 | 42.4 | 97.4 | 116.0 | 215.9 |
| 6.4 to 7.9 | 3.4 | 32.5 | 85.4 | 176.0 | 246.2 | 327.8 |
| 7.9 to 9.5 | 2.7 | 26.9 | 68.9 | 136.1 | 212.9 | 232.6 |
| 9.5 to 11.1 | 2.5 | 28.1 | 68.9 | 156.1 | 191.0 | 211.1 |
| 11.1 to 12.7 | 1.3 | 18.2 | 36.3 | 79.4 | 107.3 | 110.9 |
| 12.7 to 14.3 | 4.1 | 33.5 | 83.5 | 163.3 | 219.8 | 199.1 |
| 14.3 to 15.9 | 5.4 | 47.3 | 111.2 | 219.8 | 314.9 | 260.9 |
| 15.9 to 17.5 | 2.0 | 30.8 | 72.0 | 133.3 | 194.3 | 140.1 |
| 17.5 to 19.1 | 1.3 | 12.6 | 34.0 | 57.2 | 76.0 | 56.7 |
| 19.1 to 20.6 | 3.7 | 36.1 | 91.6 | 164.8 | 230.0 | 153.0 |
| 20.6 to 22.2 | 3.3 | 31.8 | 76.3 | 135.8 | 196.0 | 124.1 |
| 22.2 to 23.8 | 2.1 | 24.3 | 60.4 | 112.3 | 151.4 | 95.1 |
| 23.8 to 25.4 | 2.3 | 22.1 | 50.7 | 93.7 | 136.8 | 77.9 |
| 25.4 to 27.0 | 2.0 | 16.5 | 40.7 | 77.5 | 109.9 | 60.5 |
| 27.0 to 28.6 | 2.7 | 21.9 | 50.1 | 90.9 | 124.7 | 70.4 |
| 28.6 to 30.2 | 2.1 | 17.1 | 41.5 | 77.8 | 109.3 | 58.9 |
| 30.2 to 31.8 | 2.4 | 20.5 | 46.2 | 86.6 | 123.0 | 64.9 |
| 31.8 to 33.3 | 2.2 | 18.4 | 44.7 | 84.3 | 118.6 | 60.2 |
| 33.3 to 34.9 | 3.1 | 22.5 | 58.0 | 98.5 | 144.3 | 72.3 |
| 34.9 to 36.5 | 2.4 | 16.5 | 37.9 | 64.6 | 101.3 | 49.0 |
| 36.5 to 38.1 | 1.4 | 11.2 | 23.2 | 47.7 | 64.0 | 32.2 |
| 38.1 to 39.7 | 1.9 | 12.3 | 27.9 | 55.9 | 79.5 | 37.8 |
| 39.7 to 41.3 | 1.4 | 9.0 | 22.2 | 41.7 | 60.7 | 28.3 |
| 41.3 to 42.9 | 1.5 | 14.8 | 41.4 | 68.5 | 103.9 | 48.4 |
| 42.9 to 44.5 | 1.1 | 7.4 | 22.4 | 37.5 | 50.0 | 24.8 |
| 44.5 to 46.0 | 0.8 | 5.4 | 16.1 | 24.2 | 40.1 | 17.8 |
| 46.0 to 47.6 | 1.6 | 7.1 | 22.3 | 33.4 | 51.6 | 23.4 |
| 47.6 to 49.2 | 1.7 | 7.9 | 22.6 | 34.1 | 59.0 | 25.1 |
| 49.2 to 50.8 | 1.9 | 9.7 | 27.8 | 43.9 | 80.2 | 32.4 |
| 50.8 to 52.4 | 1.3 | 5.2 | 15.8 | 23.6 | 38.9 | 16.8 |
| 52.4 to 54.0 | 0.9 | 3.6 | 10.5 | 15.5 | 27.1 | 11.2 |
| 54.0 to 55.6 | 2.6 | 8.4 | 25.4 | 41.5 | 63.7 | 27.1 |
| 55.6 to 57.2 | 3.0 | 8.2 | 25.1 | 43.6 | 70.4 | 28.5 |
| 57.2 to 58.7 | 1.4 | 4.6 | 15.5 | 22.0 | 36.8 | 15.5 |
| 58.7 to 60.3 | 1.2 | 3.8 | 10.5 | 17.6 | 27.7 | 11.4 |
| 60.3 to 61.9 | 0.1 | 0.3 | 0.8 | 0.9 | 1.8 | 0.7 |

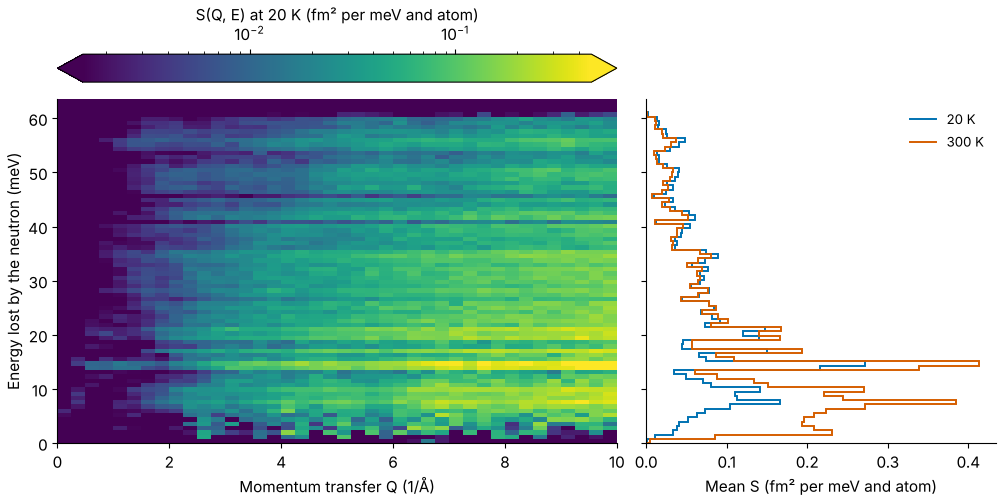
The coherent one-phonon scattering by a powder of ordering F1-8 at 20 K (left, on a logarithmic scale), and its mean over Q from 2 to 10 1/Å at two temperatures (right). The speckle comes from sampling 100 vectors in each shell of Q.

These are the peaks of the mean spectrum at 20 K. A peak is a bin, 0.79 meV wide, that stands over three combined standard errors above the dip between it and any higher one. The search starts after the first bin that lies wholly above 0.1 THz, and at most the ten highest are listed.

| Energy (meV) | THz | S (fm² per meV and atom) | Standard error of S over ten batches of directions |
| --- | --- | --- | --- |
| 7.5 | 1.82 | 0.1655 | ±0.0044 |
| 9.9 | 2.40 | 0.1418 | ±0.0040 |
| 14.7 | 3.55 | 0.2722 | ±0.0074 |
| 17.1 | 4.13 | 0.1494 | ±0.0033 |
| 19.4 | 4.70 | 0.1405 | ±0.0048 |
| 21.0 | 5.09 | 0.1474 | ±0.0048 |
| 22.6 | 5.47 | 0.0920 | ±0.0017 |
| 25.0 | 6.05 | 0.0841 | ±0.0029 |
| 28.2 | 6.81 | 0.0784 | ±0.0024 |
| 34.5 | 8.35 | 0.0891 | ±0.0020 |

## Ordering S5

The phonons are the learned potential's, from a supercell of 2790 atoms. In each of 40 shells of Q, 0.25 1/Å thick, 100 vectors were drawn at random. The table gives S(Q, E) in thousandths of fm² per meV and atom, averaged over ranges of Q in 1/Å. Empty rows are skipped. Below the optical modes the scattering comes from few of the vectors, and is the least sure. Warming fills the low modes, but its thermal factor also weakens every one-phonon line, so the warm spectrum can lie under the cold one at high energies.

| Energy (meV) | 20 K, Q 0 to 2 | 20 K, Q 2 to 4 | 20 K, Q 4 to 6 | 20 K, Q 6 to 8 | 20 K, Q 8 to 10 | 300 K, Q 2 to 10 |
| --- | --- | --- | --- | --- | --- | --- |
| 0.0 to 1.6 | 0.6 | 9.0 | 0.1 | 16.0 | 2.1 | 55.6 |
| 1.6 to 3.2 | 0.6 | 13.2 | 4.8 | 41.7 | 57.5 | 164.0 |
| 3.2 to 4.8 | 0.8 | 12.1 | 23.0 | 54.7 | 75.5 | 171.1 |
| 4.8 to 6.4 | 1.3 | 15.2 | 37.6 | 80.5 | 116.4 | 192.8 |
| 6.4 to 8.0 | 3.3 | 34.5 | 83.8 | 169.2 | 232.5 | 314.5 |
| 8.0 to 9.5 | 2.7 | 31.1 | 71.6 | 142.9 | 198.6 | 236.6 |
| 9.5 to 11.1 | 2.8 | 30.8 | 71.5 | 148.0 | 214.0 | 217.7 |
| 11.1 to 12.7 | 1.3 | 14.7 | 32.8 | 71.3 | 99.8 | 99.2 |
| 12.7 to 14.3 | 4.0 | 37.2 | 80.3 | 171.7 | 229.4 | 205.6 |
| 14.3 to 15.9 | 5.1 | 44.1 | 98.7 | 216.0 | 295.2 | 246.5 |
| 15.9 to 17.5 | 2.5 | 32.5 | 83.1 | 148.8 | 204.4 | 154.8 |
| 17.5 to 19.1 | 1.5 | 18.0 | 43.2 | 74.7 | 120.1 | 78.7 |
| 19.1 to 20.7 | 3.3 | 34.1 | 86.3 | 156.2 | 210.1 | 143.7 |
| 20.7 to 22.3 | 3.1 | 27.2 | 76.9 | 129.8 | 182.9 | 117.6 |
| 22.3 to 23.9 | 2.2 | 22.9 | 57.2 | 110.4 | 160.7 | 94.9 |
| 23.9 to 25.4 | 2.3 | 21.7 | 51.0 | 97.2 | 142.4 | 80.2 |
| 25.4 to 27.0 | 2.1 | 18.7 | 42.4 | 77.6 | 114.2 | 63.0 |
| 27.0 to 28.6 | 2.2 | 17.2 | 38.3 | 72.7 | 102.3 | 56.6 |
| 28.6 to 30.2 | 2.4 | 21.0 | 50.6 | 92.8 | 127.8 | 70.5 |
| 30.2 to 31.8 | 2.5 | 21.5 | 49.3 | 89.8 | 125.2 | 67.5 |
| 31.8 to 33.4 | 2.4 | 18.6 | 44.9 | 82.0 | 105.2 | 57.5 |
| 33.4 to 35.0 | 3.5 | 23.7 | 63.2 | 115.1 | 162.3 | 81.4 |
| 35.0 to 36.6 | 1.9 | 13.1 | 33.3 | 61.8 | 85.2 | 42.9 |
| 36.6 to 38.2 | 1.4 | 9.9 | 21.5 | 47.8 | 59.2 | 30.7 |
| 38.2 to 39.8 | 1.5 | 10.2 | 24.8 | 46.5 | 71.0 | 32.8 |
| 39.8 to 41.3 | 1.6 | 10.6 | 28.0 | 54.5 | 72.5 | 35.4 |
| 41.3 to 42.9 | 1.4 | 12.7 | 39.2 | 59.7 | 89.4 | 43.0 |
| 42.9 to 44.5 | 1.3 | 8.9 | 25.1 | 39.2 | 60.7 | 28.3 |
| 44.5 to 46.1 | 1.0 | 6.3 | 16.2 | 27.2 | 40.7 | 18.7 |
| 46.1 to 47.7 | 1.6 | 6.7 | 18.9 | 26.4 | 50.9 | 21.0 |
| 47.7 to 49.3 | 1.7 | 8.4 | 24.3 | 34.7 | 63.7 | 26.7 |
| 49.3 to 50.9 | 1.6 | 8.7 | 26.7 | 36.7 | 65.6 | 28.0 |
| 50.9 to 52.5 | 1.4 | 5.5 | 15.7 | 24.9 | 41.0 | 17.5 |
| 52.5 to 54.1 | 1.1 | 3.9 | 11.5 | 19.3 | 31.3 | 13.0 |
| 54.1 to 55.7 | 2.6 | 8.1 | 23.8 | 38.3 | 63.0 | 26.0 |
| 55.7 to 57.2 | 3.1 | 9.8 | 28.8 | 46.6 | 74.5 | 31.2 |
| 57.2 to 58.8 | 1.4 | 4.6 | 15.6 | 22.0 | 38.6 | 15.7 |
| 58.8 to 60.4 | 0.9 | 3.0 | 7.6 | 12.7 | 19.9 | 8.4 |
| 60.4 to 62.0 | 0.1 | 0.3 | 0.6 | 0.8 | 2.0 | 0.7 |

These are the peaks of the mean spectrum at 20 K. A peak is a bin, 0.80 meV wide, that stands over three combined standard errors above the dip between it and any higher one. The search starts after the first bin that lies wholly above 0.1 THz, and at most the ten highest are listed.

| Energy (meV) | THz | S (fm² per meV and atom) | Standard error of S over ten batches of directions |
| --- | --- | --- | --- |
| 7.6 | 1.83 | 0.1640 | ±0.0066 |
| 9.9 | 2.40 | 0.1450 | ±0.0034 |
| 14.7 | 3.56 | 0.2567 | ±0.0074 |
| 17.1 | 4.13 | 0.1542 | ±0.0053 |
| 21.1 | 5.09 | 0.1333 | ±0.0037 |
| 22.7 | 5.48 | 0.0955 | ±0.0024 |
| 25.0 | 6.06 | 0.0868 | ±0.0022 |
| 29.8 | 7.21 | 0.0731 | ±0.0016 |
| 33.8 | 8.17 | 0.0979 | ±0.0021 |
| 37.0 | 8.94 | 0.0576 | ±0.0012 |

## Ordering F1-200

The phonons are the learned potential's, from a supercell of 2700 atoms. In each of 40 shells of Q, 0.25 1/Å thick, 100 vectors were drawn at random. The table gives S(Q, E) in thousandths of fm² per meV and atom, averaged over ranges of Q in 1/Å. Empty rows are skipped. Below the optical modes the scattering comes from few of the vectors, and is the least sure. Warming fills the low modes, but its thermal factor also weakens every one-phonon line, so the warm spectrum can lie under the cold one at high energies.

| Energy (meV) | 20 K, Q 0 to 2 | 20 K, Q 2 to 4 | 20 K, Q 4 to 6 | 20 K, Q 6 to 8 | 20 K, Q 8 to 10 | 300 K, Q 2 to 10 |
| --- | --- | --- | --- | --- | --- | --- |
| 0.0 to 1.6 | 0.1 | 1.6 | 0.2 | 40.8 | 36.6 | 138.6 |
| 1.6 to 3.2 | 0.6 | 7.6 | 11.1 | 50.6 | 69.4 | 181.7 |
| 3.2 to 4.8 | 0.8 | 17.3 | 40.2 | 52.3 | 86.8 | 206.2 |
| 4.8 to 6.4 | 1.5 | 19.7 | 34.4 | 83.2 | 116.0 | 198.1 |
| 6.4 to 8.0 | 2.9 | 34.3 | 82.7 | 166.2 | 246.7 | 317.1 |
| 8.0 to 9.6 | 2.8 | 29.4 | 69.1 | 127.1 | 189.3 | 218.4 |
| 9.6 to 11.1 | 2.5 | 31.0 | 69.7 | 137.7 | 190.3 | 203.2 |
| 11.1 to 12.7 | 1.4 | 16.9 | 39.6 | 86.2 | 105.2 | 113.0 |
| 12.7 to 14.3 | 4.3 | 37.4 | 85.6 | 187.7 | 239.3 | 217.1 |
| 14.3 to 15.9 | 5.0 | 48.2 | 101.9 | 220.3 | 275.4 | 244.1 |
| 15.9 to 17.5 | 1.8 | 27.5 | 69.2 | 135.4 | 188.6 | 137.1 |
| 17.5 to 19.1 | 1.8 | 18.4 | 49.0 | 88.2 | 119.9 | 85.4 |
| 19.1 to 20.7 | 3.3 | 35.9 | 89.3 | 165.1 | 238.7 | 154.6 |
| 20.7 to 22.3 | 3.0 | 31.1 | 75.9 | 143.9 | 201.4 | 127.1 |
| 22.3 to 23.9 | 1.9 | 19.7 | 48.2 | 88.3 | 114.8 | 74.1 |
| 23.9 to 25.5 | 2.6 | 22.5 | 53.4 | 98.2 | 126.4 | 78.4 |
| 25.5 to 27.1 | 2.3 | 19.9 | 50.3 | 90.8 | 120.3 | 70.6 |
| 27.1 to 28.7 | 2.7 | 20.1 | 50.9 | 98.4 | 131.3 | 73.4 |
| 28.7 to 30.3 | 1.9 | 15.0 | 36.4 | 66.4 | 88.6 | 49.4 |
| 30.3 to 31.8 | 2.5 | 21.6 | 52.0 | 93.6 | 135.5 | 70.6 |
| 31.8 to 33.4 | 2.3 | 20.3 | 47.5 | 87.5 | 125.8 | 64.6 |
| 33.4 to 35.0 | 2.9 | 20.7 | 55.7 | 91.9 | 144.8 | 70.1 |
| 35.0 to 36.6 | 2.5 | 16.0 | 40.5 | 69.2 | 104.4 | 50.8 |
| 36.6 to 38.2 | 1.2 | 8.9 | 19.2 | 40.2 | 55.1 | 26.8 |
| 38.2 to 39.8 | 2.1 | 14.0 | 33.6 | 61.6 | 94.0 | 43.5 |
| 39.8 to 41.4 | 1.5 | 10.5 | 29.1 | 47.9 | 75.8 | 34.6 |
| 41.4 to 43.0 | 1.3 | 11.3 | 29.2 | 51.7 | 74.7 | 35.4 |
| 43.0 to 44.6 | 1.0 | 7.0 | 19.7 | 35.3 | 51.0 | 23.6 |
| 44.6 to 46.2 | 1.4 | 8.7 | 24.6 | 39.4 | 64.2 | 28.2 |
| 46.2 to 47.8 | 1.6 | 8.1 | 22.6 | 33.9 | 56.6 | 24.9 |
| 47.8 to 49.4 | 1.3 | 6.5 | 19.6 | 28.7 | 48.9 | 21.2 |
| 49.4 to 51.0 | 1.5 | 7.3 | 22.0 | 33.1 | 58.6 | 24.4 |
| 51.0 to 52.5 | 1.2 | 4.7 | 14.0 | 20.6 | 35.7 | 15.0 |
| 52.5 to 54.1 | 2.0 | 6.2 | 18.3 | 28.6 | 50.4 | 20.2 |
| 54.1 to 55.7 | 2.3 | 7.1 | 21.3 | 34.6 | 58.2 | 23.4 |
| 55.7 to 57.3 | 2.6 | 7.6 | 24.1 | 36.3 | 62.4 | 25.3 |
| 57.3 to 58.9 | 1.2 | 4.1 | 13.2 | 18.6 | 33.5 | 13.5 |
| 58.9 to 60.5 | 1.3 | 3.1 | 9.4 | 15.5 | 23.1 | 9.8 |
| 60.5 to 62.1 | 0.0 | 0.3 | 0.8 | 0.8 | 1.2 | 0.6 |

These are the peaks of the mean spectrum at 20 K. A peak is a bin, 0.80 meV wide, that stands over three combined standard errors above the dip between it and any higher one. The search starts after the first bin that lies wholly above 0.1 THz, and at most the ten highest are listed.

| Energy (meV) | THz | S (fm² per meV and atom) | Standard error of S over ten batches of directions |
| --- | --- | --- | --- |
| 7.6 | 1.83 | 0.1624 | ±0.0056 |
| 10.0 | 2.41 | 0.1291 | ±0.0035 |
| 14.7 | 3.56 | 0.2416 | ±0.0049 |
| 17.1 | 4.14 | 0.1409 | ±0.0052 |
| 21.1 | 5.10 | 0.1374 | ±0.0028 |
| 23.5 | 5.68 | 0.0723 | ±0.0018 |
| 25.1 | 6.06 | 0.0866 | ±0.0019 |
| 27.5 | 6.64 | 0.0784 | ±0.0014 |
| 30.7 | 7.41 | 0.0778 | ±0.0008 |
| 33.8 | 8.18 | 0.0791 | ±0.0007 |

## Ordering F1-66

The phonons are the learned potential's, from a supercell of 2700 atoms. In each of 40 shells of Q, 0.25 1/Å thick, 100 vectors were drawn at random. The table gives S(Q, E) in thousandths of fm² per meV and atom, averaged over ranges of Q in 1/Å. Empty rows are skipped. Below the optical modes the scattering comes from few of the vectors, and is the least sure. Warming fills the low modes, but its thermal factor also weakens every one-phonon line, so the warm spectrum can lie under the cold one at high energies.

| Energy (meV) | 20 K, Q 0 to 2 | 20 K, Q 2 to 4 | 20 K, Q 4 to 6 | 20 K, Q 6 to 8 | 20 K, Q 8 to 10 | 300 K, Q 2 to 10 |
| --- | --- | --- | --- | --- | --- | --- |
| 0.0 to 1.7 | 0.1 | 1.1 | 0.3 | 41.3 | 31.5 | 128.4 |
| 1.7 to 3.4 | 0.6 | 7.7 | 15.4 | 60.8 | 76.8 | 205.1 |
| 3.4 to 5.1 | 1.1 | 18.4 | 40.7 | 46.9 | 86.7 | 193.2 |
| 5.1 to 6.8 | 1.7 | 24.2 | 44.5 | 107.6 | 159.9 | 237.0 |
| 6.8 to 8.5 | 3.2 | 34.5 | 82.8 | 163.5 | 235.1 | 297.1 |
| 8.5 to 10.2 | 2.7 | 31.6 | 74.4 | 142.4 | 210.2 | 226.5 |
| 10.2 to 12.0 | 1.9 | 23.7 | 49.2 | 98.5 | 138.3 | 143.6 |
| 12.0 to 13.7 | 1.2 | 13.7 | 34.2 | 74.2 | 93.0 | 92.4 |
| 13.7 to 15.4 | 6.8 | 59.1 | 129.7 | 289.0 | 352.2 | 319.7 |
| 15.4 to 17.1 | 2.4 | 31.6 | 71.3 | 147.5 | 194.5 | 150.6 |
| 17.1 to 18.8 | 1.8 | 20.9 | 56.8 | 98.5 | 143.1 | 100.9 |
| 18.8 to 20.5 | 3.3 | 35.6 | 86.7 | 161.8 | 231.4 | 151.0 |
| 20.5 to 22.2 | 2.8 | 28.8 | 73.0 | 133.0 | 189.3 | 119.5 |
| 22.2 to 23.9 | 2.2 | 23.2 | 54.2 | 103.4 | 127.5 | 84.4 |
| 23.9 to 25.6 | 2.7 | 23.5 | 56.7 | 102.2 | 137.5 | 82.5 |
| 25.6 to 27.3 | 2.4 | 20.2 | 50.6 | 96.8 | 121.9 | 72.3 |
| 27.3 to 29.0 | 2.3 | 19.0 | 47.0 | 88.4 | 117.4 | 66.2 |
| 29.0 to 30.7 | 1.9 | 15.8 | 38.5 | 70.2 | 101.7 | 53.7 |
| 30.7 to 32.4 | 2.3 | 19.8 | 49.7 | 88.1 | 121.3 | 65.1 |
| 32.4 to 34.2 | 2.6 | 19.0 | 47.8 | 82.7 | 129.7 | 62.7 |
| 34.2 to 35.9 | 2.8 | 20.0 | 52.5 | 86.9 | 133.7 | 65.2 |
| 35.9 to 37.6 | 1.9 | 11.4 | 27.6 | 50.8 | 76.5 | 36.0 |
| 37.6 to 39.3 | 1.5 | 10.8 | 24.1 | 47.7 | 69.1 | 32.7 |
| 39.3 to 41.0 | 2.0 | 13.7 | 35.5 | 63.2 | 94.9 | 43.9 |
| 41.0 to 42.7 | 1.0 | 8.8 | 23.3 | 38.5 | 60.0 | 27.6 |
| 42.7 to 44.4 | 1.4 | 9.4 | 27.2 | 46.0 | 67.2 | 31.3 |
| 44.4 to 46.1 | 1.3 | 7.0 | 19.0 | 32.0 | 49.5 | 22.2 |
| 46.1 to 47.8 | 1.6 | 7.7 | 21.8 | 33.4 | 54.0 | 23.8 |
| 47.8 to 49.5 | 1.1 | 5.2 | 14.8 | 21.9 | 37.7 | 16.2 |
| 49.5 to 51.2 | 1.7 | 8.1 | 23.9 | 36.6 | 64.0 | 26.6 |
| 51.2 to 52.9 | 1.4 | 5.1 | 15.7 | 24.0 | 42.0 | 17.1 |
| 52.9 to 54.6 | 1.4 | 5.0 | 14.9 | 22.7 | 39.3 | 15.9 |
| 54.6 to 56.4 | 2.9 | 8.4 | 25.5 | 41.3 | 70.6 | 28.0 |
| 56.4 to 58.1 | 1.9 | 6.1 | 19.7 | 26.9 | 48.6 | 19.6 |
| 58.1 to 59.8 | 1.4 | 4.4 | 12.4 | 20.5 | 32.1 | 13.2 |
| 59.8 to 61.5 | 0.4 | 1.0 | 3.2 | 5.2 | 7.4 | 3.2 |
| 64.9 to 66.6 | 0.4 | 1.1 | 3.4 | 4.8 | 9.6 | 3.6 |

These are the peaks of the mean spectrum at 20 K. A peak is a bin, 0.85 meV wide, that stands over three combined standard errors above the dip between it and any higher one. The search starts after the first bin that lies wholly above 0.1 THz, and at most the ten highest are listed.

| Energy (meV) | THz | S (fm² per meV and atom) | Standard error of S over ten batches of directions |
| --- | --- | --- | --- |
| 8.1 | 1.96 | 0.1417 | ±0.0055 |
| 9.8 | 2.37 | 0.1359 | ±0.0037 |
| 14.1 | 3.41 | 0.2302 | ±0.0036 |
| 16.7 | 4.03 | 0.1184 | ±0.0036 |
| 20.1 | 4.85 | 0.1445 | ±0.0031 |
| 25.2 | 6.09 | 0.0878 | ±0.0021 |
| 30.3 | 7.33 | 0.0722 | ±0.0008 |
| 34.6 | 8.36 | 0.0803 | ±0.0017 |
| 40.6 | 9.81 | 0.0555 | ±0.0011 |
| 42.3 | 10.22 | 0.0473 | ±0.0010 |

## Limits

As a test, six supercells were drawn from the harmonic phonons' own distribution of displacements, with zero-point motion. This is the rms force that the harmonic constants miss in them, as a share of the whole, at the first of 100, 300 and 600 K where it passes 40%. The test's supercell is smaller than the phonons', and has harmonic constants of its own. A large share need not shift an element's mean frequency much.

| T (K) | All atoms of ordering F1-8 | F | Mg | Ni | Zn | Cs |
| --- | --- | --- | --- | --- | --- | --- |
| 600 | 40% | 40% | 42% | 34% | 48% | 39% |

| T (K) | All atoms of ordering S5 | F | Mg | Ni | Zn | Cs |
| --- | --- | --- | --- | --- | --- | --- |
| 600 | 39% | 38% | 42% | 37% | 43% | 37% |

| T (K) | All atoms of ordering F1-200 | F | Zn | Mg | Ni | Cs |
| --- | --- | --- | --- | --- | --- | --- |
| 600 | 40% | 39% | 46% | 43% | 35% | 39% |

| T (K) | All atoms of ordering F1-66 | F | Zn | Mg | Ni | Cs |
| --- | --- | --- | --- | --- | --- | --- |
| 600 | 41% | 40% | 52% | 42% | 34% | 39% |

The bars cover the sampling alone. Incoherent scattering, absorption, scattering by several phonons and the modes' widths are left out, as is which Q and E an instrument can reach. In ordering F1-8 40% of the rms force at 600 K isn't harmonic, so its values at that temperature and above are rough. For Zn in ordering S5 43% of the rms force isn't harmonic at 600 K, so that element's motion is rough from there. For Zn in ordering F1-200 46% of the rms force isn't harmonic at 600 K, so that element's motion is rough from there. In ordering F1-66 41% of the rms force at 600 K isn't harmonic, so its values at that temperature and above are rough. No separate long-range electric term is added to the phonons, so the splitting of longitudinal from transverse optical modes is missing at Γ and rough near it. The potential has no spins, and magnetic scattering is left out.
